# Phonon polaritons: SrLi2ThO4, polymorph F1

The nominal charges in SrLi2ThO4 are Sr +2, Li +1, Th +4 and O -2.

The state of this polymorph that was run is F1-1.

The modes are from r²SCAN+rVV10, and the response to a field from r²SCAN, in our DFT code.

Light and a polar vibration of the same frequency mix into a phonon polariton. Its wave vector is k = 2πν√ε(ν), where ε(ν) is ε∞ plus each mode's S/(ν₀² − ν²). The strengths S follow from the Born charges and the modes, and are printed in the log of the infrared spectrum.

With ε∞ of 3.787, 3.796 and 3.633 along x, y and z, and without damping, these give the following. A dash marks a negative permittivity, at which no wave travels. Only the diagonal is used, which is approximate in a crystal of this low symmetry.

| cm⁻¹ | ε xx | ε yy | ε zz | k/2π along x, y, z's fields (cm⁻¹) |
| --- | --- | --- | --- | --- |
| 10.4 | 15.51 | 17.96 | 12.04 | 41 44 36 |
| 20.4 | 15.57 | 18.04 | 12.08 | 80 87 71 |
| 30.4 | 15.66 | 18.18 | 12.15 | 120 130 106 |
| 40.4 | 15.78 | 18.37 | 12.24 | 160 173 141 |
| 50.4 | 15.95 | 18.64 | 12.38 | 201 218 177 |
| 60.4 | 16.16 | 18.99 | 12.55 | 243 263 214 |
| 70.4 | 16.42 | 19.43 | 12.77 | 285 310 252 |
| 80.4 | 16.74 | 20.01 | 13.07 | 329 360 291 |
| 90.4 | 17.12 | 20.80 | 13.48 | 374 412 332 |
| 100.4 | 17.58 | 22.15 | 14.25 | 421 472 379 |
| 110.4 | 18.01 | 16.79 | 10.19 | 468 452 352 |
| 120.4 | 18.76 | 23.71 | 14.58 | 522 586 460 |
| 130.4 | 19.65 | 33.38 | 18.62 | 578 753 563 |
| 140.4 | 20.46 | 19.21 | 13.67 | 635 615 519 |
| 150.4 | 21.74 | 24.18 | 16.43 | 701 740 610 |
| 160.4 | 23.48 | 27.99 | 20.21 | 777 849 721 |
| 170.4 | 27.65 | 37.39 | 41.48 | 896 1042 1097 |
| 180.4 | 25.04 | 29.33 | 0.17 | 903 977 75 |
| 190.4 | 29.25 | 39.13 | 9.82 | 1030 1191 597 |
| 200.4 | 34.23 | 54.67 | 13.15 | 1172 1482 727 |
| 210.4 | 43.31 | 118.25 | 15.79 | 1385 2288 836 |
| 220.4 | 46.15 | -75.84 | 18.12 | 1497 – 938 |
| 230.4 | 73.55 | 4.69 | 22.17 | 1976 499 1085 |
| 240.4 | 176.63 | 36.11 | 29.49 | 3195 1445 1305 |
| 250.4 | -117.09 | 112.58 | 53.37 | – 2657 1829 |
| 260.4 | -204.76 | -338.39 | -211.12 | – – – |
| 270.4 | -47.67 | -36.32 | -6.49 | – – – |
| 280.4 | -23.99 | 12.05 | 13.33 | – 974 1024 |
| 290.4 | -21.09 | -55.08 | 24.34 | – – 1433 |
| 300.4 | -9.78 | -22.26 | 11.25 | – – 1008 |
| 310.4 | -31.91 | -13.60 | -87.64 | – – – |
| 320.4 | -9.68 | -3.15 | -7.27 | – – – |
| 330.4 | -3921.17 | -14799.04 | -14.13 | – – – |
| 340.4 | -2.95 | -0.40 | 38.39 | – – 2109 |
| 350.4 | -8.06 | 5.21 | -39.10 | – 800 – |
| 360.4 | -3.81 | -756.27 | -172.32 | – – – |
| 370.4 | -1.23 | -17.64 | -10.05 | – – – |
| 380.4 | 1.98 | 2.89 | -4.47 | 536 647 – |
| 390.4 | -0.01 | -19.45 | -1.40 | – – – |
| 400.4 | 4.19 | -5.64 | 4.65 | 820 – 863 |
| 410.4 | 0.73 | -16.65 | -7.22 | 351 – – |
| 420.4 | 5.89 | -9.43 | -0.76 | 1020 – – |
| 430.4 | 14.25 | -6.97 | 1.78 | 1625 – 573 |
| 440.4 | -91.38 | -7.68 | -0.65 | – – – |
| 450.4 | -6.76 | -4.92 | 4.67 | – – 973 |
| 460.4 | 0.07 | -3.93 | 7.65 | 124 – 1274 |
| 470.4 | 5.78 | -3.03 | 13.21 | 1131 – 1710 |
| 480.4 | 34.66 | -0.57 | 50.75 | 2828 – 3422 |
| 490.4 | 77.97 | -2.19 | 118.56 | 4330 – 5340 |
| 500.4 | -12.29 | -2.14 | -14.40 | – – – |
| 510.4 | -4.80 | -1.53 | -3.65 | – – – |
| 520.4 | 0.41 | -0.84 | 4.75 | 332 – 1134 |
| 530.4 | -65.33 | -6.32 | -121.08 | – – – |
| 540.4 | -3.66 | 0.53 | -3.90 | – 394 – |
| 550.4 | -5.51 | -1.63 | -9.33 | – – – |
| 560.4 | -3.31 | -0.87 | -5.54 | – – – |
| 570.4 | -1.98 | -0.50 | -3.87 | – – – |
| 580.4 | 3.96 | -0.23 | -2.27 | 1156 – – |
| 590.4 | -2.28 | -0.02 | -2.28 | – – – |
| 600.4 | -1.42 | 0.18 | -1.67 | – 252 – |
| 610.4 | -0.94 | 0.35 | -1.21 | – 361 – |
| 620.4 | -0.59 | 0.51 | -0.83 | – 441 – |
| 630.4 | -0.29 | 0.65 | -0.51 | – 508 – |
| 640.4 | -0.04 | 0.78 | -0.24 | – 566 – |
| 650.4 | 0.17 | 0.90 | 0.00 | 270 618 40 |
| 660.4 | 0.36 | 1.02 | 0.21 | 398 666 306 |
| 670.4 | 0.54 | 1.12 | 0.40 | 491 711 425 |
| 680.4 | 0.69 | 1.22 | 0.57 | 566 753 514 |
| 690.4 | 0.83 | 1.32 | 0.72 | 630 793 588 |
| 700.4 | 0.96 | 1.41 | 0.86 | 687 830 651 |
| 710.4 | 1.08 | 1.49 | 0.99 | 739 867 707 |
| 720.4 | 1.19 | 1.57 | 1.11 | 787 902 758 |
| 730.4 | 1.29 | 1.64 | 1.21 | 831 936 805 |
| 740.4 | 1.39 | 1.71 | 1.31 | 873 968 849 |
| 750.4 | 1.48 | 1.78 | 1.41 | 913 1000 890 |
| 760.4 | 1.56 | 1.84 | 1.49 | 950 1031 929 |
| 770.4 | 1.64 | 1.90 | 1.57 | 987 1062 967 |
| 780.4 | 1.71 | 1.96 | 1.65 | 1022 1092 1002 |
| 790.4 | 1.78 | 2.01 | 1.72 | 1056 1121 1037 |
| 800.4 | 1.85 | 2.06 | 1.79 | 1088 1150 1070 |
| 810.4 | 1.91 | 2.11 | 1.85 | 1120 1178 1102 |

Where some of the whole tensor's principal values are negative and others positive the crystal is hyperbolic, and guides light on cones. These are the ranges over which the number of negative values stays the same, leaving out those narrower than 3 cm⁻¹:

| From (cm⁻¹) | To (cm⁻¹) | Signs |
| --- | --- | --- |
| 174 | 181 | one principal value negative |
| 216 | 229 | one principal value negative |
| 246 | 255 | one principal value negative |
| 255 | 259 | two negative |
| 261 | 278 | two negative |
| 279 | 286 | one principal value negative |
| 286 | 294 | two negative |
| 297 | 308 | two negative |
| 308 | 319 | all three negative |
| 319 | 327 | two negative |
| 330 | 345 | two negative |
| 347 | 360 | two negative |
| 360 | 365 | all three negative |
| 365 | 385 | two negative |
| 385 | 389 | all three negative |
| 389 | 394 | two negative |
| 394 | 406 | one principal value negative |
| 406 | 423 | two negative |
| 424 | 439 | one principal value negative |
| 439 | 460 | two negative |
| 460 | 482 | one principal value negative |
| 483 | 491 | two negative |
| 491 | 507 | all three negative |
| 507 | 530 | two negative |
| 532 | 543 | two negative |
| 544 | 577 | all three negative |
| 577 | 582 | two negative |
| 582 | 590 | all three negative |
| 590 | 640 | two negative |
| 640 | 652 | one principal value negative |

A flat face binds a surface polariton near where ε rises through −1, and a small sphere resonates where it rises through −2. Taking each axis as if it were isotropic, and leaving out crossings that lie within 1 cm⁻¹ of a mode with strength along that axis:

| Axis | ε = −1 (cm⁻¹) | ε = −2 (cm⁻¹) |
| --- | --- | --- |
| x | 253, 258, 305, 328, 342, 371, 389, 409, 458, 486, 518, 542, 576, 609 | 253, 258, 304, 328, 341, 367, 388, 408, 457, 486, 516, 541, 570, 593 |
| y | 135, 229, 257, 278, 322, 340, 348, 379, 402, 480, 518, 536, 558 | 135, 229, 257, 278, 321, 340, 348, 379, 402, 478, 502, 533, 548 |
| z | 180, 273, 287, 298, 324, 358, 391, 420, 440, 486, 514, 541, 616 | 180, 272, 287, 298, 324, 358, 389, 417, 485, 513, 541, 595 |

With a break of under 0.5 cm⁻¹ taken as none, the widest band in which ε is under −1 is 543.4–575.7 cm⁻¹ along x, 405.8–480.0 cm⁻¹ along y and 543.4–615.6 cm⁻¹ along z. Such a band can end within 1 cm⁻¹ of a mode, and so at a crossing that the table leaves out.

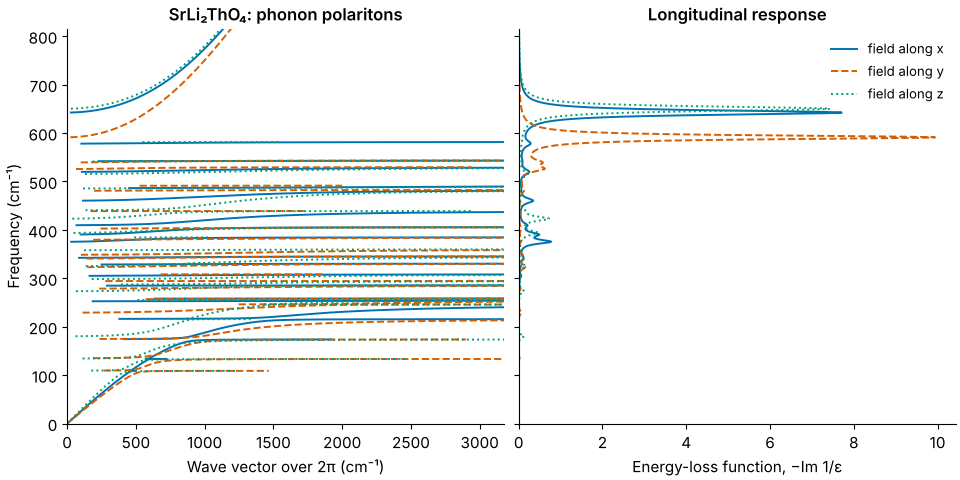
Left: the dispersion of light in polymorph F1 of SrLi2ThO4, without damping, for a field along each Cartesian axis. No wave travels where a curve is missing. Right: the energy-loss function with the assumed widths, which peaks at the longitudinal frequencies.

The widest ranges over which it is hyperbolic without a break, on a grid with steps of 0.14 cm⁻¹, are 389–491, 590–652 and 261–294 cm⁻¹.
